# Adsorption of small molecules: BaSrV3PbO9, polymorph F1

The nominal charges in BaSrV3PbO9 are Ba +2, Sr +2, V +4, Pb +2 and O -2.

## Set-up

The slabs are cut from F1-79, the ordering of polymorph F1 that stands for the most weight at 300 K, 63%. Its indices are those of the surface energies.

The adsorption energy is E = E_both − E_slab − E_molecule, which is negative where the molecule binds. It bears on how the crystal takes to air, and on its use as a sensor or a catalyst.

The face is (001), on its best cut. It is the upper side of the (001) slab, whose other side differs and isn't searched. It is in a slab of 240 atoms whose surface cell is 10.97 by 10.97 Å at 90.0°, with one molecule in it. The sites are searched in PET-MAD, an open machine-learned potential trained on r²SCAN, with the D3 dispersion correction added. In each try the molecule is turned at random, lowered at a random place until it touches, and relaxed together with 8 of the slab's atoms. Those over 4 Å under the top are held. So are the magnetic atoms and their nearest neighbours, out to 1.15 times each one's shortest distance, where PET-OMat had relaxed them, since PET-MAD has no spin. Any binding to them is therefore unsure, in either direction. Water is also started split, as OH and H. A molecule counts as split if its own bonds have changed. After each try the molecule is taken away and the face relaxed again. If that lies over 0.05 eV under the clean face, the molecule has also set off a change of the face, and E_slab is the changed face's energy. A try doesn't count if it gains over 6 eV, if it only swaps an H with the slab, or if the molecule or a piece of it ends over 4.5 Å from the slab.

## The search

PET-MAD returned −2016.9864 eV for the clean slab, and the following for the molecules alone.

| Molecule | Energy (eV) | Bonds (Å) |
| --- | --- | --- |
| H₂O | −15.3019 | O–H 0.96, O–H 0.96 |
| CO₂ | −24.7570 | C–O 1.16, C–O 1.16 |
| CO | −16.0395 | O–C 1.13 |
| NH₃ | −20.7768 | N–H 1.01, N–H 1.01, N–H 1.01 |

### H₂O

The contacts are the shortest distance from each of the molecule's elements to the slab, and name the molecule's atom first. The height is its mean above the face's outermost atom.

| Started | Ended | Energy (eV) | E_slab (eV) | Adsorption energy (eV) | Its bonds (Å) | Closest contacts (Å) | Height (Å) | Face's largest move (Å) | Counts |
| --- | --- | --- | --- | --- | --- | --- | --- | --- | --- |
| whole | whole | −2033.0456 | −2016.9864 | −0.757 | O–H 0.96, O–H 1.01 | H–O 1.59, O–O 2.57 | 2.14 | 0.09 | yes |
| whole | whole | −2033.0429 | −2016.9864 | −0.755 | O–H 0.96, O–H 1.01 | H–O 1.59, O–O 2.57 | 2.17 | 0.08 | yes |
| whole | whole | −2033.0428 | −2016.9864 | −0.754 | O–H 0.96, O–H 1.01 | H–O 1.60, O–O 2.57 | 2.13 | 0.08 | yes |
| whole | whole | −2033.0260 | −2016.9864 | −0.738 | O–H 0.96, O–H 1.01 | H–O 1.60, O–O 2.57 | 2.10 | 0.08 | yes |
| split | whole | −2033.0232 | −2016.9864 | −0.735 | O–H 0.96, O–H 1.01 | H–O 1.60, O–O 2.57 | 2.11 | 0.08 | yes |
| whole | whole | −2032.8439 | −2016.9864 | −0.556 | O–H 0.96, O–H 0.96 | O–Ba 2.91, H–Ba 3.54 | 3.28 | 0.05 | yes |
| whole | whole | −2032.8431 | −2016.9864 | −0.555 | O–H 0.96, O–H 0.96 | O–Ba 2.91, H–Ba 3.54 | 3.26 | 0.05 | yes |
| whole | whole | −2032.5557 | −2016.9864 | −0.267 | O–H 0.96, O–H 0.96 | O–Pb 3.51, H–O 3.88 | 3.51 | 0.03 | yes |
| split | split | −2032.1836 | −2016.9864 | 0.105 | O–H 0.96 | H–O 0.97, O–Pb 2.29 | 1.30 | 0.74 | yes |
| split | split | −2031.7210 | −2016.9864 | 0.567 | O–H 0.96 | H–Pb 2.01, O–Pb 2.30 | 1.78 | 0.75 | yes |
| split | split | −2031.6595 | −2016.9864 | 0.629 | O–H 0.96 | H–Pb 2.06, O–Pb 2.27 | 1.45 | 1.27 | yes |
| split | split | −2031.6333 | −2016.9864 | 0.655 | O–H 0.96 | H–Pb 1.99, O–Pb 2.36 | 1.50 | 1.24 | yes |
| split | split | −2031.6320 | −2016.9864 | 0.656 | O–H 0.96 | H–Pb 1.99, O–Pb 2.35 | 1.49 | 1.25 | yes |
| split | split | −2031.1800 | −2016.9864 | 1.108 | O–H 0.96 | H–Pb 2.15, O–Pb 2.36 | 1.89 | 0.47 | yes |

### CO₂

| Started | Ended | Energy (eV) | E_slab (eV) | Adsorption energy (eV) | Its bonds (Å) | Closest contacts (Å) | Height (Å) | Face's largest move (Å) | Counts |
| --- | --- | --- | --- | --- | --- | --- | --- | --- | --- |
| whole | whole | −2042.4261 | −2016.9864 | −0.683 | C–O 1.16, C–O 1.16 | C–O 2.69, O–O 2.97 | 2.59 | 0.04 | yes |
| whole | whole | −2042.4252 | −2016.9864 | −0.682 | C–O 1.16, C–O 1.16 | C–O 2.68, O–O 2.96 | 2.58 | 0.04 | yes |
| whole | whole | −2042.4249 | −2016.9864 | −0.681 | C–O 1.16, C–O 1.16 | C–O 2.69, O–O 2.96 | 2.59 | 0.04 | yes |
| whole | whole | −2042.3549 | −2016.9864 | −0.611 | C–O 1.16, C–O 1.17 | O–Ba 3.10, C–Ba 4.02 | 3.45 | 0.03 | yes |
| whole | whole | −2042.3541 | −2016.9864 | −0.611 | C–O 1.16, C–O 1.17 | O–Ba 3.09, C–Ba 4.02 | 3.46 | 0.04 | yes |
| whole | whole | −2042.3377 | −2016.9864 | −0.594 | C–O 1.16, C–O 1.17 | O–Ba 3.07, C–O 4.03 | 3.48 | 0.04 | yes |
| whole | whole | −2042.2355 | −2016.9864 | −0.492 | C–O 1.16, C–O 1.17 | O–Ba 3.15, C–Ba 3.60 | 3.55 | 0.02 | yes |

### CO

| Started | Ended | Energy (eV) | E_slab (eV) | Adsorption energy (eV) | Its bonds (Å) | Closest contacts (Å) | Height (Å) | Face's largest move (Å) | Counts |
| --- | --- | --- | --- | --- | --- | --- | --- | --- | --- |
| whole | whole | −2033.3876 | −2016.9864 | −0.362 | O–C 1.13 | C–Ba 3.19, O–Ba 4.29 | 3.35 | 0.03 | yes |
| whole | whole | −2033.3745 | −2016.9864 | −0.349 | O–C 1.13 | C–Ba 3.20, O–Ba 4.31 | 3.47 | 0.03 | yes |
| whole | whole | −2033.3627 | −2016.9864 | −0.337 | O–C 1.13 | C–O 2.75, O–O 3.11 | 2.74 | 0.03 | yes |
| whole | whole | −2033.3627 | −2016.9864 | −0.337 | O–C 1.13 | C–O 2.75, O–O 3.11 | 2.74 | 0.03 | yes |
| whole | whole | −2033.3473 | −2016.9864 | −0.321 | O–C 1.13 | C–O 3.06, O–O 3.40 | 3.02 | 0.03 | yes |
| whole | whole | −2033.3371 | −2016.9864 | −0.311 | O–C 1.13 | C–O 2.77, O–O 3.13 | 2.73 | 0.03 | yes |
| whole | whole | −2033.2554 | −2016.9864 | −0.230 | O–C 1.13 | C–Ba 3.38, O–Ba 3.75 | 3.47 | 0.02 | yes |

### NH₃

| Started | Ended | Energy (eV) | E_slab (eV) | Adsorption energy (eV) | Its bonds (Å) | Closest contacts (Å) | Height (Å) | Face's largest move (Å) | Counts |
| --- | --- | --- | --- | --- | --- | --- | --- | --- | --- |
| whole | whole | −2038.3749 | −2016.9864 | −0.612 | N–H 1.01, N–H 1.01, N–H 1.02 | N–Ba 3.04, H–Ba 3.50 | 3.30 | 0.06 | yes |
| whole | whole | −2038.3718 | −2016.9864 | −0.609 | N–H 1.01, N–H 1.01, N–H 1.02 | H–O 2.28, N–Ba 2.97 | 2.78 | 0.07 | yes |
| whole | whole | −2038.3705 | −2016.9864 | −0.607 | N–H 1.01, N–H 1.01, N–H 1.02 | H–O 2.25, N–Ba 2.97 | 2.76 | 0.07 | yes |
| whole | whole | −2038.3667 | −2016.9864 | −0.603 | N–H 1.01, N–H 1.02, N–H 1.02 | N–Ba 3.06, H–Ba 3.54 | 3.35 | 0.07 | yes |
| whole | whole | −2038.3657 | −2016.9864 | −0.603 | N–H 1.01, N–H 1.01, N–H 1.02 | H–O 2.43, N–Ba 2.97 | 2.84 | 0.06 | yes |
| whole | whole | −2038.3642 | −2016.9864 | −0.601 | N–H 1.01, N–H 1.02, N–H 1.02 | N–Ba 3.04, H–Ba 3.54 | 3.31 | 0.06 | yes |
| whole | whole | −2038.3544 | −2016.9864 | −0.591 | N–H 1.01, N–H 1.01, N–H 1.02 | H–O 2.72, N–Ba 2.98 | 2.97 | 0.06 | yes |

For the most strongly bound try, H₂O, E = −2033.0456 − (−2016.9864) − (−15.3019) = −0.757 eV. The whole search took 17 minutes on a machine with 60 CPU cores.

## Result

| Molecule | PET-MAD (eV) | Closest contacts (Å) |
| --- | --- | --- |
| H₂O | −0.76 | H–O 1.59, O–O 2.57 |
| CO₂ | −0.68 | C–O 2.69, O–O 2.97 |
| NH₃ | −0.61 | N–Ba 3.04, H–Ba 3.50 |
| CO | −0.36 | C–Ba 3.19, O–Ba 4.29 |
| H₂O, split | 0.10 | H–O 0.97, O–Pb 2.29 |

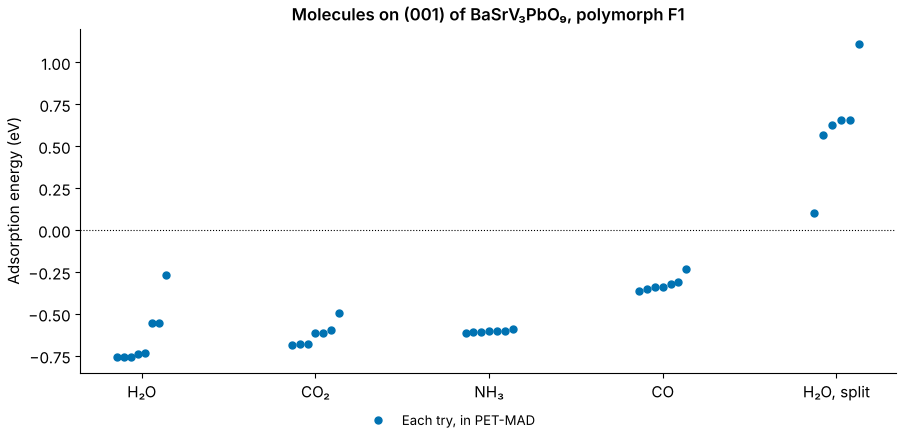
The adsorption energy at the end of each try that counts. Below zero the molecule is bound.

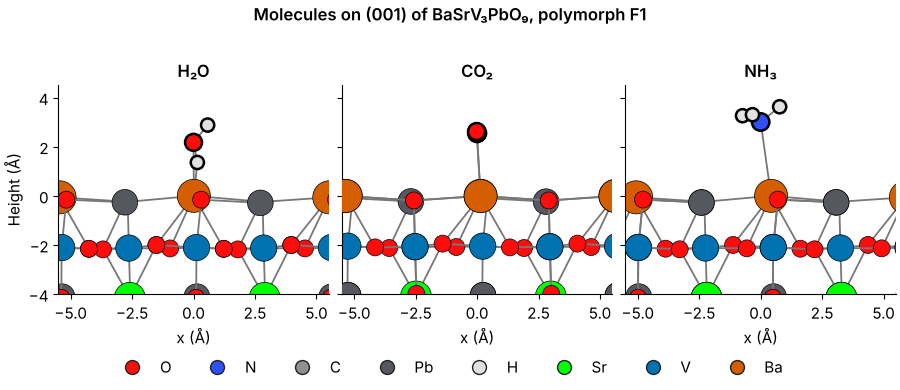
The geometries of the most strongly bound molecules in PET-MAD, seen along y, with a slice of the slab 7.2 Å deep. The molecule's atoms have heavy outlines and are drawn in front, and heights are from the face's outermost atom, which can lie outside the slice.

## Limits

These are static energies at 0 K for one molecule in each cell, with no zero-point energy or entropy. No barrier to splitting was calculated, and a search from random starts can miss the lowest site. Molecules with a spin, such as O₂, were left out, as PET-MAD has none. CO₂ was only started straight, and its lowest try stayed nearly so. Bent and bonded to the face, it might bind far more strongly. Spin–orbit coupling is left out, though it is strong in Pb. No try has a value in DFT, so these have no error bar.

## Warnings and later runs

These are from the report's output for this calculation, and apply here too.

PET-MAD usually overbinds CO₂. On other faces, DFT bound it more weakly in 95% of 257 checks, by a median of 0.15 eV, or 28%.
